# The electronic structure of Nb2V6SnO21, state by state (part 1 of 2)

The nominal charges in Nb2V6SnO21 are Nb +5, V +5, Sn +2 and O -2. A search with a learned interatomic potential found its low states, of which a few were chosen to stand for the rest. The states were relaxed in DFT (VASP 6.6.1, r²SCAN+rVV10, PAW, a cutoff of 600 eV, no spin-orbit coupling and no U), keeping their symmetry. They were picked by the potential's energies, as the lowest states of the close polymorphs and of some unlike ones, with samples of the orderings, so some low states are left out. The relaxations used a coarser k-mesh than the final energies and bands. Spins started parallel, so other magnetic orders weren't tried here. A structure is given by its space group, its conventional cell in Å and degrees, and one atom of each site, with its Wyckoff position and fractional coordinates. Wave vectors and meshes refer to the primitive cell that was calculated, which isn't always the one printed. An atom's neighbours are those within 1.2 times the distance of its nearest, with each distance scaled by the two atoms' covalent radii, and any within the sum of those radii.

F1-1, one ordering of polymorph F1, has 60 atoms in the cell that was calculated.
Its relaxation, from the learned potential's structure, with the volume in Å³/atom, the pressure in GPa, the largest force in eV/Å and the energy in meV/atom above the last step's:
10.867 -0.03 0.759 +3.25
10.787 -0.06 0.218 +0.68
10.810 +0.20 0.306 +1.01
10.805 +0.07 0.077 +0.02
10.803 +0.07 0.015 0.00
Relaxed:
P-1; a 7.241, b 8.815, c 10.813, α 75.1, β 78.6, γ 80.0
Nb 2i 0.282 0.690 0.940
Nb 2i 0.063 0.292 0.393
V 2i 0.614 0.711 0.273
V 2i 0.775 0.705 0.932
V 2i 0.701 0.022 0.664
V 2i 0.209 0.993 0.661
V 2i 0.432 0.678 0.602
V 2i 0.886 0.315 0.726
Sn 1a 0.000 0.000 0.000
Sn 1d 0.500 0.000 0.000
O 2i 0.995 0.348 0.070
O 2i 0.898 0.217 0.896
O 2i 0.224 0.091 0.031
O 2i 0.285 0.343 0.860
O 2i 0.835 0.088 0.148
O 2i 0.302 0.480 0.049
O 2i 0.372 0.495 0.614
O 2i 0.209 0.203 0.692
O 2i 0.658 0.353 0.735
O 2i 0.587 0.212 0.562
O 2i 0.895 0.081 0.695
O 2i 0.953 0.344 0.545
O 2i 0.516 0.092 0.802
O 2i 0.760 0.797 0.767
O 2i 0.666 0.655 0.592
O 2i 0.439 0.934 0.638
O 2i 0.956 0.496 0.721
O 2i 0.817 0.924 0.523
O 2i 0.859 0.207 0.359
O 2i 0.478 0.783 0.975
O 2i 0.387 0.650 0.785
Nb has 6 O at 1.79–2.23 Å; V has 5 or 6 O at 1.62–2.18 Å (uncounted ones from 2.24); Sn has 6 O at 2.02–2.08 Å.
By those neighbours, no two Nb share an anion; the V polyhedra share corners with one another and form sheets; the Sn polyhedra share corners with one another and form chains. All the bonds between cations and anions together form a three-dimensional network.

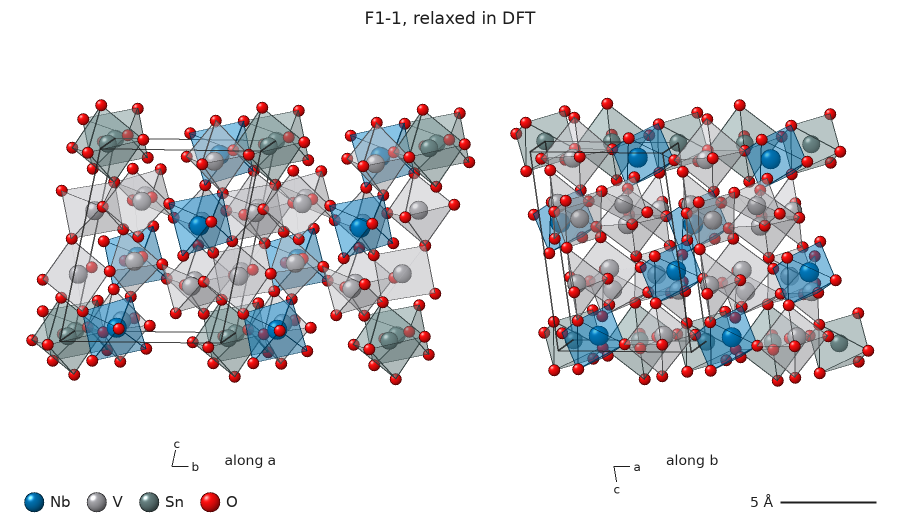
F1-1, relaxed in DFT, seen along a (left) and along b (right), with its conventional cell outlined. Polyhedra are drawn round Nb, V and Sn.

Volume 10.80 Å³/atom. Energy 0.0 meV/atom above DFT's lowest, where the learned potential had 0.0 above its own lowest of these.
On the final k-mesh, 4×3×3, the largest force is 0.019 eV/Å.
The gap is 0.60 eV, and the smallest direct one 0.61 eV.
The valence top lies at k = (0.000, 0.000, 0.000) in the calculated cell's axes in the up spin, and is 79% V d and 18% O p. Its inverse masses along x, y and z are 0.07, 0.26 and 0.22 per electron mass.
The conduction bottom lies at k = (0.000, -0.333, 0.333) in the calculated cell's axes in the up spin, and is 80% V d, 12% O p and 4% Nb d. Its inverse masses along x, y and z are 0.20, 0.23 and 0.06 per electron mass.
The net moment's size is 4.00 μB for the 60 atoms, with O -0.10 to 0.01 and V 0.01 to 0.89 in the atoms' spheres.
The relaxation and the bands in r²SCAN+rVV10 took 26640 s on 16 CPU cores (AMD EPYC).
The density of states per eV and atom, smeared by 0.1 eV, against the energy in eV from the valence top. An orbital's share counts only what lies in the atoms' spheres. Energies with no states are left out. Columns: total, O p, V d, Nb d, up, down.
-8.0: 0.03 0.01 0.00 0.00 0.02 0.02
-7.8: 0.01 0.00 0.00 0.00 0.00 0.00
-7.6: 0.02 0.01 0.00 0.00 0.01 0.01
-7.4: 0.05 0.03 0.00 0.00 0.03 0.02
-7.2: 0.24 0.12 0.02 0.01 0.14 0.10
-7.0: 0.37 0.19 0.04 0.02 0.18 0.19
-6.8: 0.63 0.33 0.08 0.04 0.32 0.31
-6.6: 0.86 0.45 0.12 0.05 0.43 0.43
-6.4: 0.90 0.47 0.13 0.04 0.45 0.44
-6.2: 0.88 0.46 0.13 0.03 0.44 0.44
-6.0: 0.80 0.43 0.11 0.02 0.39 0.41
-5.8: 0.71 0.39 0.09 0.02 0.35 0.36
-5.6: 0.70 0.39 0.09 0.02 0.35 0.35
-5.4: 0.75 0.42 0.09 0.02 0.38 0.37
-5.2: 0.77 0.44 0.09 0.02 0.38 0.38
-5.0: 0.77 0.44 0.09 0.02 0.38 0.38
-4.8: 0.78 0.46 0.09 0.02 0.39 0.39
-4.6: 0.80 0.47 0.09 0.02 0.40 0.40
-4.4: 0.81 0.49 0.09 0.02 0.40 0.40
-4.2: 0.80 0.49 0.08 0.01 0.40 0.40
-4.0: 0.83 0.52 0.08 0.02 0.42 0.41
-3.8: 0.81 0.51 0.08 0.02 0.40 0.41
-3.6: 0.80 0.51 0.07 0.02 0.40 0.40
-3.4: 0.76 0.50 0.06 0.02 0.38 0.38
-3.2: 0.76 0.51 0.05 0.01 0.38 0.38
-3.0: 0.75 0.51 0.04 0.01 0.37 0.38
-2.8: 0.87 0.61 0.04 0.01 0.43 0.43
-2.6: 0.93 0.67 0.04 0.01 0.46 0.47
-2.4: 0.91 0.67 0.03 0.01 0.45 0.45
-2.2: 0.83 0.63 0.03 0.01 0.41 0.42
-2.0: 0.55 0.42 0.01 0.00 0.28 0.28
-1.8: 0.20 0.15 0.00 0.00 0.10 0.09
-1.6: 0.05 0.04 0.00 0.00 0.03 0.02
-0.4: 0.08 0.01 0.06 0.00 0.08 0.00
-0.2: 0.16 0.02 0.12 0.00 0.16 0.00
0.0: 0.08 0.01 0.06 0.00 0.08 0.00
0.4: 0.01 0.00 0.00 0.00 0.01 0.00
0.6: 0.17 0.02 0.11 0.01 0.13 0.04
0.8: 0.51 0.06 0.33 0.03 0.28 0.23
1.0: 0.61 0.09 0.40 0.03 0.32 0.29
1.2: 0.66 0.10 0.43 0.03 0.38 0.29
1.4: 0.66 0.11 0.43 0.02 0.35 0.31
1.6: 0.67 0.12 0.44 0.02 0.34 0.33
1.8: 0.71 0.13 0.46 0.02 0.35 0.36
2.0: 0.70 0.13 0.46 0.02 0.35 0.35
2.2: 0.43 0.08 0.28 0.01 0.15 0.28
2.4: 0.30 0.04 0.18 0.03 0.04 0.25
2.6: 0.37 0.06 0.20 0.05 0.14 0.23
2.8: 0.51 0.08 0.24 0.10 0.26 0.25
3.0: 0.60 0.10 0.26 0.13 0.28 0.31
3.2: 0.57 0.10 0.22 0.15 0.28 0.29
3.4: 0.61 0.11 0.19 0.19 0.31 0.30
3.6: 0.53 0.10 0.19 0.15 0.26 0.27
3.8: 0.46 0.09 0.21 0.09 0.22 0.23
4.0: 0.45 0.09 0.22 0.07 0.22 0.23
4.2: 0.45 0.09 0.23 0.05 0.22 0.23
4.4: 0.38 0.09 0.20 0.04 0.18 0.20
4.6: 0.37 0.09 0.19 0.03 0.19 0.18
4.8: 0.34 0.08 0.18 0.02 0.16 0.18
5.0: 0.34 0.09 0.18 0.01 0.17 0.17

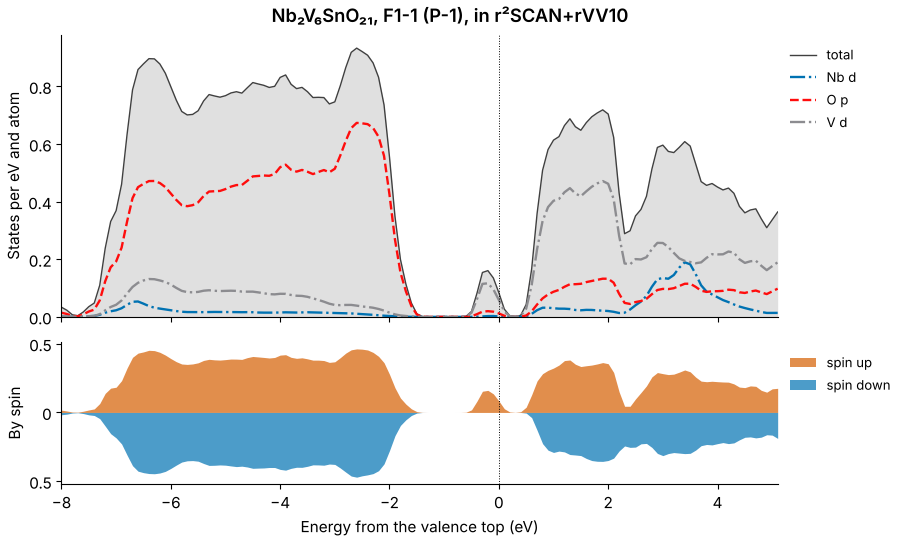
Density of states of F1-1, smeared by 0.1 eV. The gap on the k-mesh is 0.60 eV. The valence top has most weight on V d, and the conduction bottom on V d. No bands along a path were calculated for this cell of 60 atoms.

F1-16, an ordering of polymorph F1, has 60 atoms in the cell that was calculated.
Its relaxation, from the learned potential's structure, with the volume in Å³/atom, the pressure in GPa, the largest force in eV/Å and the energy in meV/atom above the last step's:
10.876 -0.02 0.643 +3.01
10.807 -0.15 0.373 +1.22
10.805 +0.21 0.243 +0.44
10.821 +0.05 0.083 +0.04
10.814 -0.01 0.063 +0.03
10.816 -0.07 0.035 0.00
Relaxed:
P1; a 7.303, b 8.744, c 10.805, α 75.6, β 78.4, γ 80.0
Nb 0.613 0.685 0.270
Nb 0.401 0.301 0.727
Nb 0.907 0.317 0.732
Nb 0.105 0.690 0.265
V 0.962 0.985 0.991
V 0.472 0.004 0.003
V 0.777 0.677 0.933
V 0.220 0.325 0.062
V 0.699 0.006 0.679
V 0.191 0.996 0.664
V 0.275 0.715 0.935
V 0.445 0.697 0.604
V 0.050 0.293 0.396
V 0.948 0.716 0.606
V 0.552 0.295 0.404
V 0.720 0.288 0.062
Sn 0.336 0.005 0.328
Sn 0.836 0.001 0.332
O 0.994 0.351 0.072
O 0.917 0.204 0.904
O 0.245 0.074 0.032
O 0.281 0.344 0.880
O 0.848 0.085 0.136
O 0.087 0.792 0.090
O 0.004 0.651 0.918
O 0.772 0.917 0.969
O 0.282 0.513 0.046
O 0.371 0.513 0.617
O 0.150 0.916 0.854
O 0.195 0.205 0.692
O 0.811 0.781 0.309
O 0.727 0.647 0.116
O 0.653 0.351 0.740
O 0.575 0.204 0.570
O 0.894 0.078 0.694
O 0.955 0.350 0.533
O 0.518 0.078 0.813
O 0.750 0.793 0.770
O 0.669 0.652 0.600
O 0.422 0.925 0.636
O 0.967 0.519 0.717
O 0.035 0.485 0.289
O 0.816 0.912 0.532
O 0.867 0.217 0.362
O 0.455 0.794 0.973
O 0.375 0.664 0.797
O 0.327 0.345 0.410
O 0.238 0.223 0.229
O 0.561 0.090 0.366
O 0.624 0.340 0.199
O 0.168 0.091 0.478
O 0.436 0.786 0.437
O 0.357 0.644 0.259
O 0.112 0.912 0.301
O 0.633 0.481 0.385
O 0.712 0.490 0.948
O 0.505 0.913 0.184
O 0.542 0.208 0.026
O 0.126 0.799 0.638
O 0.044 0.656 0.472
Nb has 6 O at 1.79–2.26 Å; V has 4 to 6 O at 1.61–2.19 Å (uncounted ones from 2.20); Sn has 6 O at 2.02–2.09 Å.
By those neighbours, the Nb polyhedra share corners with one another and form chains; the V polyhedra share corners and edges with one another and form a three-dimensional network; the Sn polyhedra share corners with one another and form chains. All the bonds between cations and anions together form a three-dimensional network.

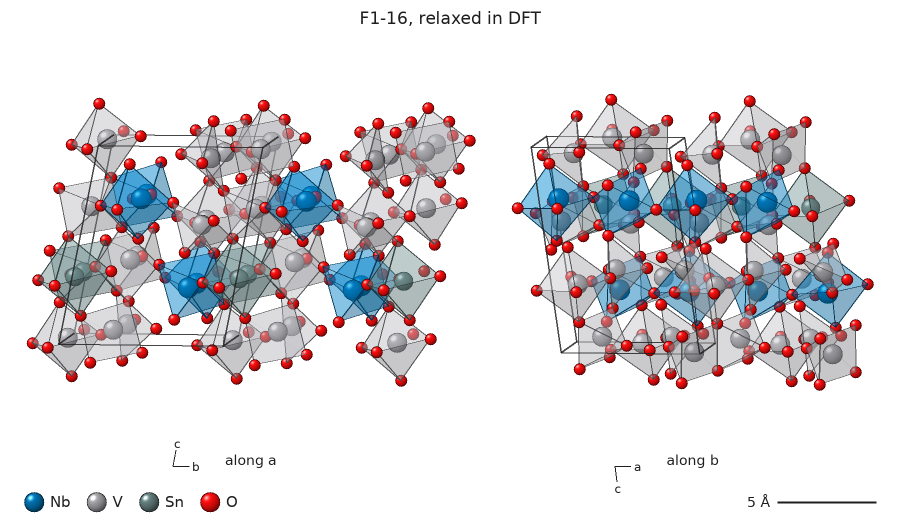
F1-16, relaxed in DFT, seen along a (left) and along b (right), with its conventional cell outlined. Polyhedra are drawn round Nb, V and Sn.

Volume 10.82 Å³/atom. Energy +1.9 meV/atom above DFT's lowest, where the learned potential had +2.5 above its own lowest of these.
On the final k-mesh, 4×3×3, the largest force is 0.038 eV/Å.
The gap is 0.52 eV, and direct.
The valence top lies at k = (0.500, 0.000, 0.000) in the calculated cell's axes in the up spin, and is 79% V d and 18% O p. Its inverse masses along x, y and z are 0.00, 0.16 and 0.08 per electron mass.
The conduction bottom lies at k = (0.500, 0.000, 0.000) in the calculated cell's axes in the up spin, and is 82% V d, 11% O p and 4% Nb d. Its inverse masses along x, y and z are 0.03, 0.15 and 0.24 per electron mass.
The net moment's size is 4.00 μB for the 60 atoms, with O -0.09 to 0.01 and V 0.01 to 0.92 in the atoms' spheres.
The relaxation and the bands in r²SCAN+rVV10 took 28924 s on 16 CPU cores (AMD EPYC).
The density of states per eV and atom, smeared by 0.1 eV, against the energy in eV from the valence top. An orbital's share counts only what lies in the atoms' spheres. Energies with no states are left out. Columns: total, O p, V d, Nb d, up, down.
-8.0: 0.03 0.01 0.00 0.00 0.02 0.02
-7.8: 0.02 0.01 0.00 0.00 0.01 0.01
-7.4: 0.04 0.02 0.00 0.00 0.02 0.02
-7.2: 0.19 0.10 0.02 0.01 0.11 0.07
-7.0: 0.44 0.23 0.05 0.03 0.22 0.22
-6.8: 0.57 0.30 0.07 0.04 0.29 0.28
-6.6: 0.78 0.41 0.11 0.05 0.40 0.39
-6.4: 0.84 0.44 0.12 0.03 0.42 0.42
-6.2: 0.85 0.45 0.13 0.03 0.42 0.43
-6.0: 0.80 0.43 0.11 0.02 0.40 0.40
-5.8: 0.75 0.41 0.10 0.02 0.37 0.38
-5.6: 0.75 0.41 0.09 0.02 0.37 0.37
-5.4: 0.74 0.41 0.09 0.02 0.37 0.37
-5.2: 0.74 0.42 0.09 0.02 0.37 0.37
-5.0: 0.75 0.43 0.09 0.02 0.38 0.38
-4.8: 0.79 0.46 0.09 0.02 0.39 0.39
-4.6: 0.78 0.46 0.08 0.02 0.39 0.39
-4.4: 0.78 0.47 0.08 0.02 0.39 0.39
-4.2: 0.81 0.49 0.08 0.02 0.40 0.40
-4.0: 0.82 0.51 0.08 0.02 0.41 0.41
-3.8: 0.81 0.51 0.07 0.02 0.41 0.41
-3.6: 0.84 0.54 0.07 0.02 0.42 0.42
-3.4: 0.79 0.51 0.07 0.02 0.40 0.40
-3.2: 0.78 0.52 0.06 0.01 0.39 0.40
-3.0: 0.77 0.53 0.05 0.01 0.38 0.39
-2.8: 0.83 0.58 0.04 0.01 0.41 0.42
-2.6: 0.90 0.65 0.04 0.01 0.45 0.45
-2.4: 0.87 0.63 0.03 0.01 0.43 0.44
-2.2: 0.81 0.61 0.03 0.01 0.40 0.41
-2.0: 0.69 0.52 0.02 0.00 0.34 0.35
-1.8: 0.28 0.21 0.01 0.00 0.14 0.14
-1.6: 0.06 0.05 0.00 0.00 0.04 0.03
-0.4: 0.03 0.00 0.02 0.00 0.03 0.00
-0.2: 0.18 0.02 0.13 0.00 0.18 0.00
0.0: 0.12 0.02 0.08 0.00 0.12 0.00
0.2: 0.01 0.00 0.00 0.00 0.01 0.00
0.4: 0.03 0.00 0.02 0.00 0.02 0.00
0.6: 0.16 0.02 0.11 0.01 0.11 0.05
0.8: 0.39 0.05 0.26 0.02 0.24 0.14
1.0: 0.58 0.08 0.39 0.03 0.30 0.28
1.2: 0.59 0.09 0.39 0.02 0.32 0.27
1.4: 0.70 0.12 0.46 0.03 0.36 0.34
1.6: 0.68 0.12 0.44 0.03 0.35 0.33
1.8: 0.64 0.12 0.41 0.02 0.33 0.31
2.0: 0.73 0.14 0.47 0.03 0.35 0.38
2.2: 0.52 0.09 0.33 0.03 0.20 0.32
2.4: 0.50 0.09 0.27 0.06 0.19 0.30
2.6: 0.42 0.07 0.22 0.07 0.15 0.26
2.8: 0.45 0.07 0.22 0.08 0.22 0.23
3.0: 0.54 0.09 0.26 0.10 0.26 0.29
3.2: 0.54 0.09 0.25 0.10 0.26 0.28
3.4: 0.47 0.08 0.19 0.10 0.21 0.25
3.6: 0.47 0.09 0.17 0.12 0.22 0.24
3.8: 0.47 0.09 0.17 0.12 0.23 0.24
4.0: 0.46 0.09 0.17 0.11 0.24 0.22
4.2: 0.42 0.09 0.19 0.07 0.21 0.20
4.4: 0.44 0.10 0.22 0.05 0.21 0.23
4.6: 0.36 0.08 0.18 0.03 0.17 0.19
4.8: 0.38 0.09 0.19 0.02 0.20 0.18
5.0: 0.34 0.09 0.17 0.02 0.15 0.18
5.2: 0.24 0.07 0.12 0.01 0.11 0.13

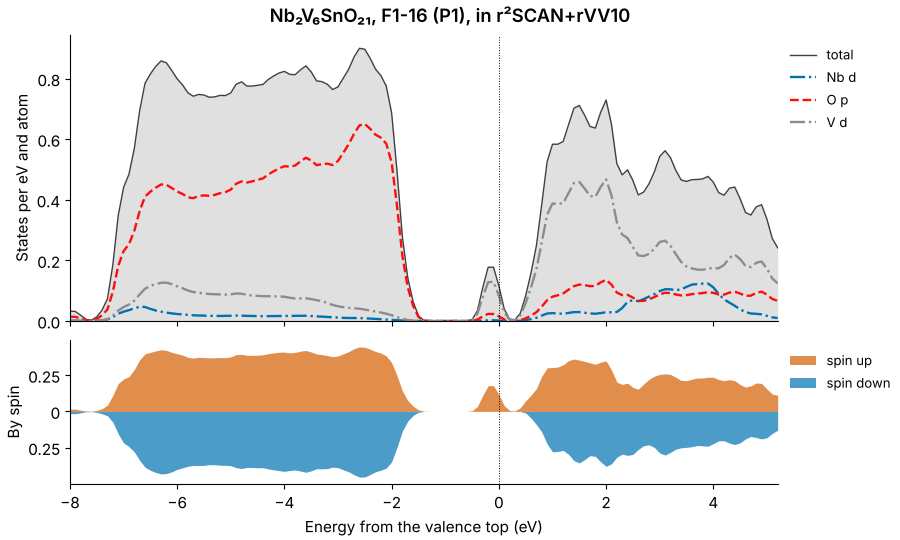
Density of states of F1-16, smeared by 0.1 eV. The gap on the k-mesh is 0.52 eV. The valence top has most weight on V d, and the conduction bottom on V d. No bands along a path were calculated for this cell of 60 atoms.

F1-193, an ordering of polymorph F1, has 60 atoms in the cell that was calculated.
Its relaxation, from the learned potential's structure, with the volume in Å³/atom, the pressure in GPa, the largest force in eV/Å and the energy in meV/atom above the last step's:
10.766 -0.57 8.440 +93.69
10.750 -0.37 7.179 +66.66
10.728 +1.49 5.707 +41.91
10.727 +1.18 4.938 +28.74
10.713 +1.54 3.596 +18.70
10.715 +1.63 3.143 +12.21
10.738 +1.39 2.054 +8.28
10.744 +0.52 1.677 +4.56
10.753 -0.81 1.612 +6.54
10.752 -0.95 0.850 +4.25
10.724 -0.79 0.590 +1.90
10.728 +0.66 1.787 +7.12
10.724 -0.76 0.591 +1.90
10.756 +0.06 2.356 +9.34
10.710 +0.47 0.650 +2.69
10.696 +0.12 0.146 +0.17
10.720 +0.03 0.090 +0.14
10.711 0.00 0.043 +0.01
10.708 +0.07 0.022 0.00
Relaxed:
P1; a 7.179, b 8.790, c 10.821, α 75.3, β 78.7, γ 80.2
Nb 0.607 0.691 0.278
Nb 0.219 0.302 0.067
Nb 0.271 0.705 0.938
Nb 0.943 0.701 0.610
V 0.990 0.997 0.995
V 0.766 0.682 0.938
V 0.392 0.292 0.725
V 0.699 0.011 0.672
V 0.203 0.999 0.662
V 0.435 0.679 0.606
V 0.893 0.304 0.733
V 0.056 0.287 0.402
V 0.318 0.993 0.338
V 0.100 0.679 0.272
V 0.549 0.292 0.406
V 0.722 0.300 0.066
Sn 0.501 0.003 0.002
Sn 0.828 0.003 0.332
O 0.966 0.353 0.071
O 0.911 0.207 0.893
O 0.216 0.087 0.028
O 0.289 0.349 0.858
O 0.837 0.092 0.136
O 0.092 0.793 0.102
O 0.003 0.650 0.925
O 0.789 0.923 0.971
O 0.299 0.502 0.051
O 0.374 0.497 0.613
O 0.153 0.924 0.853
O 0.208 0.208 0.690
O 0.816 0.784 0.306
O 0.716 0.655 0.121
O 0.663 0.347 0.736
O 0.578 0.210 0.568
O 0.895 0.084 0.693
O 0.956 0.342 0.536
O 0.515 0.091 0.804
O 0.756 0.795 0.769
O 0.670 0.650 0.595
O 0.435 0.937 0.639
O 0.966 0.489 0.719
O 0.042 0.495 0.285
O 0.816 0.919 0.528
O 0.866 0.220 0.359
O 0.480 0.790 0.970
O 0.386 0.656 0.785
O 0.320 0.346 0.413
O 0.237 0.208 0.243
O 0.547 0.095 0.366
O 0.612 0.347 0.198
O 0.172 0.088 0.481
O 0.427 0.791 0.437
O 0.337 0.650 0.262
O 0.119 0.925 0.308
O 0.630 0.484 0.382
O 0.700 0.502 0.948
O 0.490 0.920 0.198
O 0.532 0.223 0.022
O 0.143 0.797 0.640
O 0.053 0.656 0.456
Nb has 6 O at 1.79–2.23 Å; V has 5 or 6 O at 1.61–2.18 Å (uncounted ones from 2.19); Sn has 6 O at 2.02–2.07 Å.
By those neighbours, the Nb polyhedra share corners with one another and form isolated groups; the V polyhedra share corners and edges with one another and form a three-dimensional network; no two Sn share an anion. All the bonds between cations and anions together form a three-dimensional network.

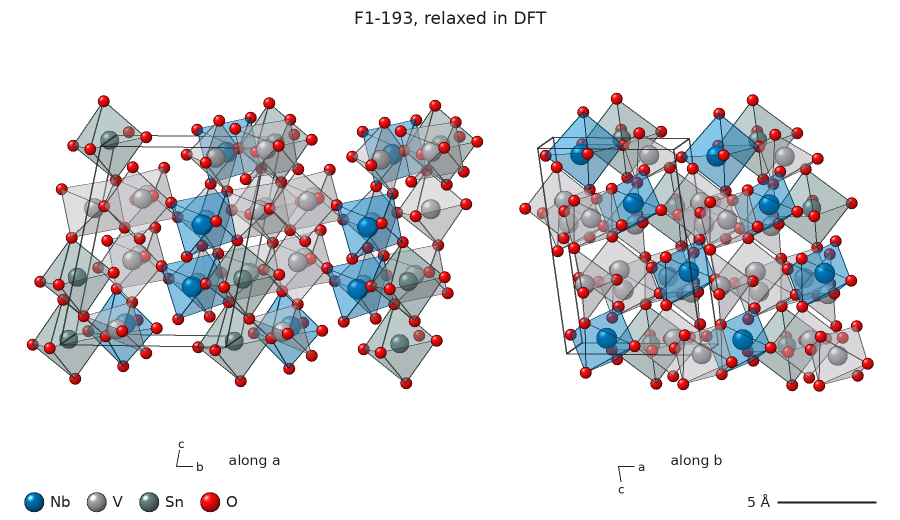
F1-193, relaxed in DFT, seen along a (left) and along b (right), with its conventional cell outlined. Polyhedra are drawn round Nb, V and Sn.

Volume 10.71 Å³/atom. Energy +1.5 meV/atom above DFT's lowest, where the learned potential had +5.0 above its own lowest of these.
On the final k-mesh, 4×3×3, the largest force is 0.029 eV/Å.
The gap is 0.62 eV, and the smallest direct one 0.64 eV.
The valence top lies at k = (0.500, 0.000, 0.000) in the calculated cell's axes in the up spin, and is 79% V d and 17% O p. Its inverse masses along x, y and z are 0.04, 0.20 and 0.18 per electron mass.
The conduction bottom lies at k = (0.000, 0.333, 0.000) in the calculated cell's axes in the up spin, and is 82% V d and 13% O p. Its inverse masses along x, y and z are 0.28, 0.12 and 0.19 per electron mass.
The net moment's size is 4.00 μB for the 60 atoms, with V 0.03 to 0.91 and O -0.09 to 0.00 in the atoms' spheres.
The relaxation and the bands in r²SCAN+rVV10 took 26524 s on 16 CPU cores (AMD EPYC), not counting earlier runs of it.
The density of states per eV and atom, smeared by 0.1 eV, against the energy in eV from the valence top. An orbital's share counts only what lies in the atoms' spheres. Energies with no states are left out. Columns: total, V d, Nb d, O p, up, down.
-7.2: 0.06 0.01 0.00 0.03 0.04 0.02
-7.0: 0.41 0.05 0.02 0.22 0.23 0.19
-6.8: 0.49 0.06 0.02 0.25 0.24 0.25
-6.6: 0.71 0.10 0.04 0.37 0.36 0.35
-6.4: 0.83 0.12 0.04 0.43 0.42 0.41
-6.2: 0.85 0.13 0.03 0.45 0.43 0.43
-6.0: 0.87 0.12 0.03 0.47 0.43 0.44
-5.8: 0.79 0.10 0.03 0.43 0.39 0.40
-5.6: 0.71 0.09 0.02 0.39 0.35 0.36
-5.4: 0.70 0.08 0.02 0.39 0.35 0.35
-5.2: 0.73 0.08 0.02 0.41 0.36 0.36
-5.0: 0.73 0.08 0.02 0.42 0.37 0.36
-4.8: 0.75 0.09 0.02 0.44 0.38 0.38
-4.6: 0.79 0.09 0.02 0.47 0.40 0.40
-4.4: 0.78 0.08 0.02 0.47 0.39 0.39
-4.2: 0.79 0.08 0.02 0.48 0.40 0.40
-4.0: 0.81 0.08 0.02 0.50 0.40 0.41
-3.8: 0.78 0.07 0.02 0.49 0.39 0.39
-3.6: 0.80 0.07 0.02 0.51 0.40 0.40
-3.4: 0.78 0.07 0.02 0.50 0.39 0.39
-3.2: 0.78 0.06 0.02 0.51 0.39 0.39
-3.0: 0.78 0.05 0.01 0.52 0.39 0.39
-2.8: 0.80 0.05 0.01 0.55 0.39 0.41
-2.6: 0.82 0.04 0.01 0.58 0.40 0.42
-2.4: 0.87 0.04 0.01 0.63 0.43 0.44
-2.2: 0.88 0.03 0.01 0.65 0.43 0.44
-2.0: 0.83 0.02 0.01 0.62 0.41 0.42
-1.8: 0.53 0.01 0.00 0.41 0.27 0.26
-1.6: 0.18 0.00 0.00 0.14 0.10 0.09
-1.4: 0.05 0.00 0.00 0.04 0.03 0.02
-0.4: 0.04 0.03 0.00 0.01 0.04 0.00
-0.2: 0.20 0.15 0.00 0.02 0.20 0.00
0.0: 0.09 0.06 0.00 0.01 0.09 0.00
0.6: 0.12 0.08 0.00 0.01 0.11 0.01
0.8: 0.44 0.31 0.01 0.06 0.27 0.17
1.0: 0.51 0.34 0.02 0.07 0.27 0.24
1.2: 0.60 0.40 0.02 0.09 0.33 0.27
1.4: 0.71 0.46 0.03 0.12 0.37 0.34
1.6: 0.67 0.44 0.02 0.12 0.34 0.33
1.8: 0.68 0.44 0.02 0.12 0.34 0.34
2.0: 0.67 0.44 0.02 0.13 0.30 0.37
2.2: 0.60 0.40 0.01 0.12 0.25 0.35
2.4: 0.30 0.20 0.01 0.05 0.08 0.22
2.6: 0.33 0.19 0.04 0.04 0.09 0.24
2.8: 0.42 0.22 0.07 0.06 0.19 0.23
3.0: 0.50 0.22 0.11 0.08 0.25 0.24
3.2: 0.54 0.23 0.12 0.09 0.26 0.28
3.4: 0.59 0.21 0.16 0.11 0.29 0.30
3.6: 0.59 0.20 0.18 0.11 0.31 0.28
3.8: 0.52 0.19 0.14 0.10 0.26 0.26
4.0: 0.44 0.19 0.08 0.09 0.21 0.22
4.2: 0.46 0.22 0.07 0.09 0.22 0.24
4.4: 0.42 0.21 0.05 0.09 0.20 0.22
4.6: 0.36 0.19 0.03 0.08 0.18 0.18
4.8: 0.38 0.20 0.03 0.09 0.20 0.18
5.0: 0.33 0.18 0.02 0.08 0.15 0.18
5.2: 0.24 0.12 0.01 0.06 0.11 0.14

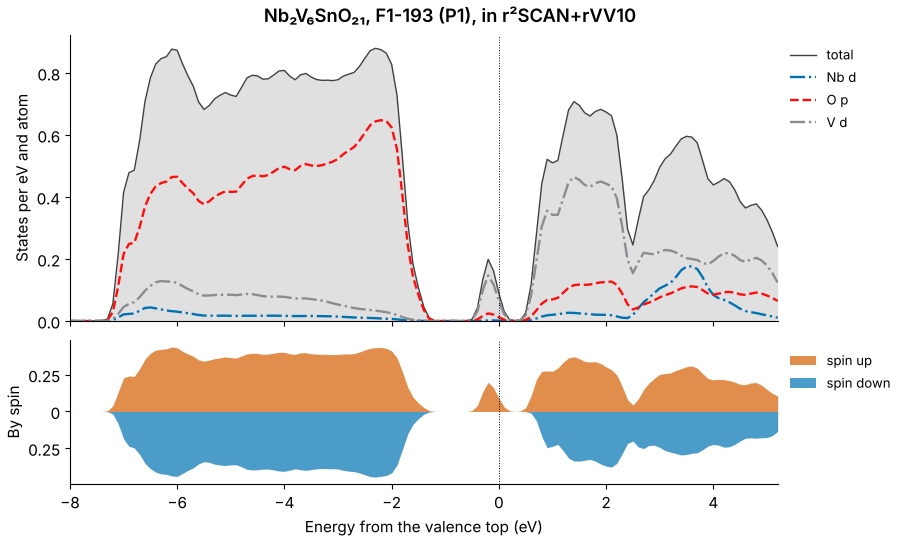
Density of states of F1-193, smeared by 0.1 eV. The gap on the k-mesh is 0.62 eV. The valence top has most weight on V d, and the conduction bottom on V d. No bands along a path were calculated for this cell of 60 atoms.

F1-855, an ordering of polymorph F1, has 60 atoms in the cell that was calculated.
Its relaxation, from the learned potential's structure, with the volume in Å³/atom, the pressure in GPa, the largest force in eV/Å and the energy in meV/atom above the last step's:
10.766 -0.77 7.896 +88.41
10.749 +0.20 6.394 +59.88
10.765 +1.59 4.503 +33.04
10.711 +1.57 3.114 +15.66
10.696 +1.47 2.430 +10.59
10.697 +1.08 1.883 +6.98
10.684 +0.84 1.339 +5.10
10.694 +0.27 1.555 +7.30
10.684 +0.86 1.340 +5.10
10.700 +0.58 0.887 +2.40
10.720 -0.17 0.653 +1.81
10.725 -0.03 0.366 +0.38
10.693 +0.12 0.227 +0.50
10.721 +0.10 0.163 +0.09
10.721 +0.09 0.165 +0.09
10.712 -0.02 0.049 +0.05
10.722 -0.04 0.051 +0.02
10.717 +0.05 0.039 0.00
Relaxed:
P1; a 7.189, b 8.731, c 10.855, α 75.9, β 78.8, γ 80.4
Nb 0.601 0.692 0.286
Nb 0.768 0.693 0.940
Nb 0.281 0.686 0.941
Nb 0.823 0.014 0.334
V 0.502 0.998 0.016
V 0.218 0.293 0.073
V 0.383 0.294 0.735
V 0.179 0.994 0.664
V 0.441 0.683 0.606
V 0.893 0.305 0.728
V 0.073 0.300 0.399
V 0.308 0.996 0.341
V 0.949 0.697 0.605
V 0.098 0.690 0.270
V 0.557 0.298 0.399
V 0.713 0.301 0.062
Sn 0.004 0.006 0.993
Sn 0.673 0.005 0.671
O 0.989 0.343 0.076
O 0.905 0.227 0.894
O 0.236 0.092 0.029
O 0.280 0.351 0.865
O 0.839 0.089 0.143
O 0.097 0.785 0.102
O 0.023 0.643 0.926
O 0.766 0.921 0.967
O 0.302 0.482 0.052
O 0.376 0.499 0.619
O 0.164 0.913 0.849
O 0.208 0.210 0.692
O 0.810 0.793 0.307
O 0.714 0.648 0.133
O 0.664 0.348 0.731
O 0.573 0.218 0.561
O 0.912 0.090 0.695
O 0.961 0.347 0.533
O 0.504 0.098 0.815
O 0.760 0.782 0.759
O 0.674 0.655 0.586
O 0.424 0.932 0.634
O 0.962 0.503 0.706
O 0.038 0.508 0.284
O 0.827 0.915 0.519
O 0.867 0.211 0.358
O 0.470 0.799 0.975
O 0.400 0.655 0.784
O 0.326 0.348 0.405
O 0.237 0.210 0.236
O 0.554 0.083 0.361
O 0.617 0.344 0.201
O 0.173 0.083 0.476
O 0.418 0.796 0.436
O 0.336 0.651 0.267
O 0.112 0.924 0.303
O 0.633 0.486 0.387
O 0.691 0.489 0.954
O 0.485 0.924 0.184
O 0.538 0.209 0.027
O 0.126 0.790 0.641
O 0.046 0.659 0.464
Nb has 6 O at 1.80–2.23 Å; V has 4 to 6 O at 1.62–2.18 Å (uncounted ones from 2.22); Sn has 6 O at 2.01–2.13 Å; Nb–V contacts of 3.01 Å.
By those neighbours, the Nb polyhedra share corners with one another and form chains; the V polyhedra share corners and edges with one another and form a three-dimensional network; no two Sn share an anion. All the bonds between cations and anions together form a three-dimensional network.

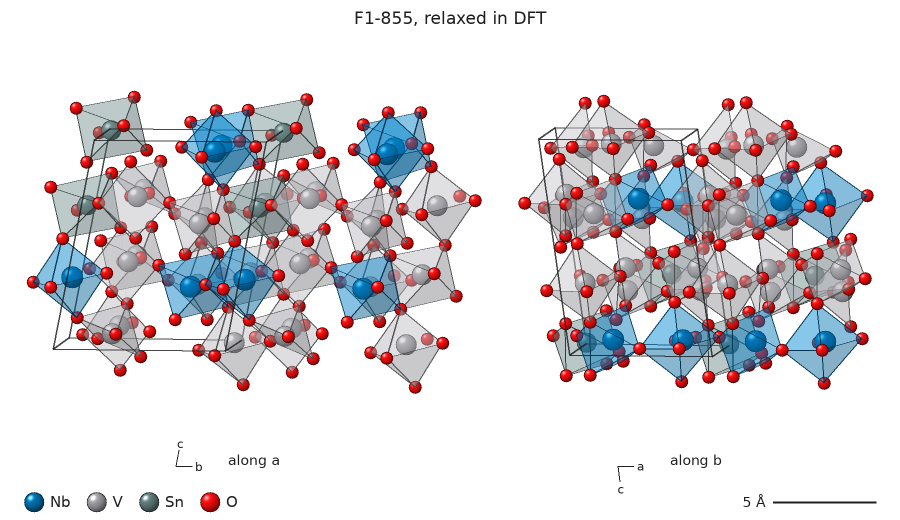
F1-855, relaxed in DFT, seen along a (left) and along b (right), with its conventional cell outlined. Polyhedra are drawn round Nb, V and Sn.

Volume 10.72 Å³/atom. Energy +5.1 meV/atom above DFT's lowest, where the learned potential had +8.1 above its own lowest of these.
On the final k-mesh, 4×3×3, the largest force is 0.040 eV/Å.
The gap is 0.46 eV, and the smallest direct one 0.50 eV.
The valence top lies at k = (0.500, 0.333, 0.333) in the calculated cell's axes in the up spin, and is 79% V d, 16% O p and 3% Nb d. Its inverse masses along x, y and z are 0.35, 0.07 and 0.08 per electron mass.
The conduction bottom lies at k = (0.000, -0.333, 0.333) in the calculated cell's axes in the up spin, and is 83% V d and 11% O p. Its inverse masses along x, y and z are 0.17, 0.25 and 0.06 per electron mass.
The net moment's size is 4.00 μB for the 60 atoms, with V 0.02 to 0.99 and O -0.10 to 0.02 in the atoms' spheres.
The relaxation and the bands in r²SCAN+rVV10 took 21909 s on 16 CPU cores (AMD EPYC), not counting earlier runs of it.
The density of states per eV and atom, smeared by 0.1 eV, against the energy in eV from the valence top. An orbital's share counts only what lies in the atoms' spheres. Energies with no states are left out. Columns: total, V d, Nb d, O p, up, down.
-7.4: 0.05 0.00 0.01 0.03 0.03 0.02
-7.2: 0.32 0.03 0.03 0.16 0.17 0.14
-7.0: 0.52 0.06 0.03 0.27 0.27 0.26
-6.8: 0.62 0.08 0.04 0.32 0.31 0.31
-6.6: 0.74 0.10 0.04 0.39 0.37 0.37
-6.4: 0.85 0.13 0.03 0.45 0.42 0.42
-6.2: 0.87 0.13 0.03 0.46 0.43 0.44
-6.0: 0.81 0.12 0.02 0.44 0.40 0.41
-5.8: 0.75 0.10 0.02 0.41 0.37 0.38
-5.6: 0.72 0.09 0.02 0.40 0.36 0.36
-5.4: 0.74 0.09 0.02 0.42 0.37 0.37
-5.2: 0.72 0.08 0.02 0.41 0.36 0.36
-5.0: 0.73 0.08 0.02 0.42 0.36 0.36
-4.8: 0.76 0.08 0.02 0.45 0.38 0.38
-4.6: 0.77 0.08 0.02 0.46 0.38 0.38
-4.4: 0.77 0.08 0.02 0.46 0.38 0.39
-4.2: 0.80 0.08 0.02 0.49 0.40 0.40
-4.0: 0.80 0.08 0.01 0.50 0.40 0.40
-3.8: 0.84 0.08 0.02 0.53 0.42 0.42
-3.6: 0.83 0.07 0.02 0.53 0.41 0.41
-3.4: 0.78 0.07 0.01 0.51 0.38 0.39
-3.2: 0.74 0.06 0.01 0.50 0.37 0.38
-3.0: 0.77 0.05 0.01 0.53 0.38 0.39
-2.8: 0.85 0.04 0.01 0.60 0.42 0.43
-2.6: 0.89 0.04 0.01 0.64 0.44 0.45
-2.4: 0.89 0.03 0.01 0.65 0.44 0.45
-2.2: 0.78 0.03 0.01 0.59 0.39 0.40
-2.0: 0.64 0.02 0.00 0.49 0.32 0.31
-1.8: 0.24 0.01 0.00 0.19 0.12 0.12
-1.6: 0.07 0.00 0.00 0.05 0.04 0.03
-0.6: 0.01 0.01 0.00 0.00 0.01 0.00
-0.4: 0.14 0.10 0.00 0.02 0.14 0.00
-0.2: 0.13 0.09 0.00 0.02 0.13 0.00
0.0: 0.05 0.04 0.00 0.01 0.05 0.00
0.4: 0.07 0.05 0.00 0.01 0.07 0.00
0.6: 0.31 0.21 0.01 0.04 0.24 0.07
0.8: 0.50 0.34 0.02 0.07 0.27 0.23
1.0: 0.57 0.38 0.02 0.08 0.29 0.28
1.2: 0.65 0.43 0.02 0.10 0.35 0.30
1.4: 0.67 0.44 0.03 0.11 0.34 0.33
1.6: 0.67 0.43 0.03 0.12 0.30 0.36
1.8: 0.63 0.40 0.04 0.11 0.26 0.37
2.0: 0.65 0.39 0.05 0.12 0.30 0.34
2.2: 0.59 0.35 0.06 0.11 0.28 0.31
2.4: 0.52 0.26 0.09 0.09 0.23 0.29
2.6: 0.50 0.23 0.10 0.08 0.20 0.30
2.8: 0.52 0.24 0.11 0.09 0.22 0.29
3.0: 0.48 0.22 0.09 0.08 0.23 0.25
3.2: 0.45 0.21 0.08 0.08 0.22 0.23
3.4: 0.47 0.21 0.09 0.09 0.23 0.24
3.6: 0.39 0.17 0.08 0.07 0.19 0.20
3.8: 0.40 0.16 0.09 0.08 0.19 0.21
4.0: 0.40 0.17 0.08 0.08 0.20 0.20
4.2: 0.38 0.18 0.06 0.08 0.20 0.19
4.4: 0.35 0.17 0.04 0.08 0.16 0.19
4.6: 0.32 0.17 0.03 0.08 0.17 0.16
4.8: 0.32 0.17 0.02 0.08 0.15 0.17
5.0: 0.34 0.18 0.01 0.09 0.16 0.18
5.2: 0.30 0.15 0.01 0.08 0.15 0.15

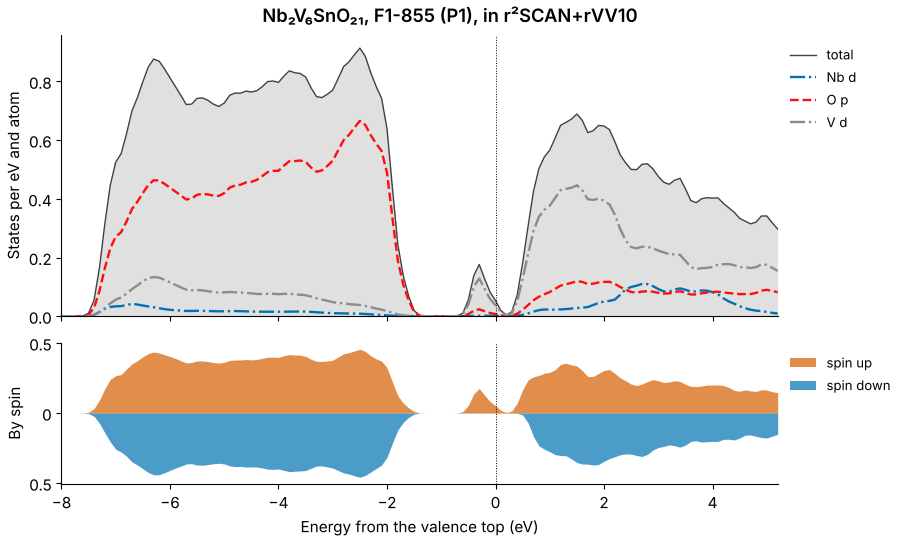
Density of states of F1-855, smeared by 0.1 eV. The gap on the k-mesh is 0.46 eV. The valence top has most weight on V d, and the conduction bottom on V d. No bands along a path were calculated for this cell of 60 atoms.

F1-SQS, a special quasirandom structure of polymorph F1, has 60 atoms in the cell that was calculated.
Its relaxation, from the learned potential's structure, with the volume in Å³/atom, the pressure in GPa, the largest force in eV/Å and the energy in meV/atom above the last step's:
10.758 +0.09 0.764 +3.08
10.712 0.00 0.233 +0.40
10.727 +0.15 0.208 +0.45
10.712 +0.09 0.055 +0.04
10.718 +0.04 0.055 +0.02
10.717 +0.03 0.035 0.00
Relaxed:
P1; a 7.201, b 8.804, c 10.761, α 75.6, β 78.8, γ 80.3
Nb 0.410 0.304 0.729
Nb 0.187 0.003 0.663
Nb 0.268 0.697 0.945
Nb 0.567 0.310 0.395
V 0.029 0.022 0.997
V 0.534 0.990 0.996
V 0.611 0.706 0.266
V 0.759 0.680 0.937
V 0.219 0.306 0.062
V 0.687 0.997 0.678
V 0.446 0.692 0.601
V 0.902 0.328 0.718
V 0.336 0.990 0.328
V 0.943 0.708 0.603
V 0.110 0.698 0.265
V 0.722 0.287 0.054
Sn 0.072 0.301 0.384
Sn 0.829 0.996 0.333
O 0.990 0.349 0.074
O 0.919 0.211 0.894
O 0.228 0.080 0.027
O 0.276 0.343 0.880
O 0.847 0.090 0.134
O 0.092 0.799 0.100
O 0.994 0.652 0.935
O 0.766 0.929 0.974
O 0.295 0.488 0.056
O 0.374 0.506 0.610
O 0.146 0.920 0.856
O 0.191 0.210 0.689
O 0.800 0.784 0.302
O 0.706 0.656 0.129
O 0.657 0.349 0.751
O 0.574 0.201 0.574
O 0.885 0.066 0.695
O 0.927 0.349 0.553
O 0.510 0.075 0.814
O 0.749 0.785 0.774
O 0.674 0.649 0.595
O 0.439 0.913 0.637
O 0.960 0.509 0.718
O 0.030 0.522 0.276
O 0.815 0.905 0.531
O 0.849 0.212 0.357
O 0.472 0.790 0.976
O 0.375 0.654 0.790
O 0.313 0.359 0.411
O 0.241 0.203 0.229
O 0.542 0.082 0.358
O 0.619 0.344 0.189
O 0.174 0.074 0.477
O 0.429 0.792 0.434
O 0.341 0.655 0.260
O 0.116 0.914 0.306
O 0.634 0.513 0.374
O 0.703 0.497 0.948
O 0.489 0.912 0.189
O 0.542 0.201 0.022
O 0.123 0.789 0.642
O 0.042 0.658 0.467
Nb has 6 O at 1.79–2.18 Å; V has 5 or 6 O at 1.62–2.17 Å (uncounted ones from 2.20); Sn has 6 O at 1.99–2.14 Å.
By those neighbours, the Nb polyhedra share corners with one another and form isolated groups; the V polyhedra share corners and edges with one another and form a three-dimensional network; the Sn polyhedra share corners with one another and form isolated groups. All the bonds between cations and anions together form a three-dimensional network.

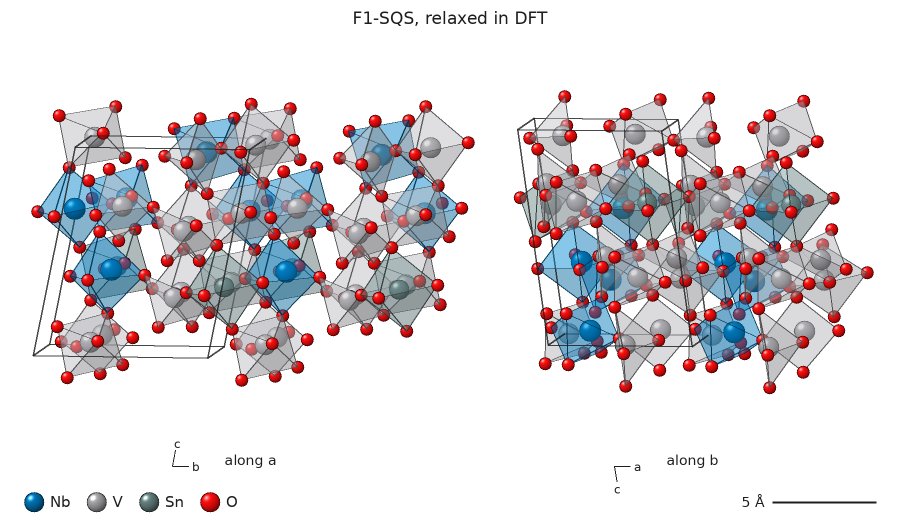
F1-SQS, relaxed in DFT, seen along a (left) and along b (right), with its conventional cell outlined. Polyhedra are drawn round Nb, V and Sn.

Volume 10.72 Å³/atom. Energy +12.1 meV/atom above DFT's lowest, where the learned potential had +17.0 above its own lowest of these.
On the final k-mesh, 4×3×3, the largest force is 0.035 eV/Å.
The gap is 0.54 eV, and the smallest direct one 0.57 eV.
The valence top lies at k = (0.250, 0.000, 0.333) in the calculated cell's axes in the up spin, and is 81% V d and 15% O p. Its inverse masses along x, y and z are 0.06, 0.18 and 0.09 per electron mass.
The conduction bottom lies at k = (0.500, 0.333, 0.333) in the calculated cell's axes in the up spin, and is 81% V d, 11% O p and 5% Nb d. Its inverse masses along x, y and z are 0.10, 0.23 and 0.33 per electron mass.
The net moment's size is 4.00 μB for the 60 atoms, with O -0.09 to 0.00 and V 0.03 to 0.93 in the atoms' spheres.
The relaxation and the bands in r²SCAN+rVV10 took 33146 s on 16 CPU cores (AMD EPYC).
The density of states per eV and atom, smeared by 0.1 eV, against the energy in eV from the valence top. An orbital's share counts only what lies in the atoms' spheres. Energies with no states are left out. Columns: total, O p, V d, Nb d, up, down.
-8.0: 0.05 0.02 0.00 0.00 0.02 0.03
-7.8: 0.01 0.00 0.00 0.00 0.00 0.00
-7.2: 0.13 0.07 0.01 0.01 0.08 0.05
-7.0: 0.40 0.21 0.04 0.03 0.21 0.19
-6.8: 0.59 0.31 0.07 0.04 0.30 0.29
-6.6: 0.86 0.45 0.12 0.05 0.43 0.43
-6.4: 0.82 0.43 0.12 0.04 0.40 0.42
-6.2: 0.81 0.42 0.12 0.03 0.40 0.41
-6.0: 0.78 0.42 0.11 0.02 0.39 0.40
-5.8: 0.74 0.40 0.10 0.02 0.37 0.38
-5.6: 0.74 0.41 0.09 0.02 0.37 0.37
-5.4: 0.71 0.40 0.08 0.02 0.35 0.35
-5.2: 0.74 0.42 0.09 0.02 0.37 0.37
-5.0: 0.70 0.40 0.08 0.02 0.35 0.35
-4.8: 0.74 0.43 0.08 0.02 0.37 0.37
-4.6: 0.81 0.48 0.09 0.02 0.41 0.41
-4.4: 0.78 0.47 0.08 0.02 0.39 0.39
-4.2: 0.76 0.47 0.08 0.01 0.38 0.38
-4.0: 0.79 0.49 0.08 0.01 0.40 0.40
-3.8: 0.83 0.52 0.08 0.01 0.41 0.41
-3.6: 0.79 0.51 0.07 0.01 0.40 0.40
-3.4: 0.78 0.50 0.07 0.01 0.39 0.39
-3.2: 0.77 0.51 0.06 0.01 0.38 0.39
-3.0: 0.76 0.52 0.05 0.01 0.38 0.39
-2.8: 0.79 0.55 0.04 0.01 0.39 0.40
-2.6: 0.85 0.61 0.04 0.01 0.42 0.43
-2.4: 0.86 0.63 0.03 0.01 0.43 0.43
-2.2: 0.85 0.63 0.03 0.01 0.42 0.43
-2.0: 0.79 0.60 0.02 0.01 0.39 0.40
-1.8: 0.47 0.36 0.01 0.00 0.24 0.23
-1.6: 0.16 0.12 0.00 0.00 0.08 0.07
-1.4: 0.03 0.02 0.00 0.00 0.02 0.01
-0.6: 0.01 0.00 0.00 0.00 0.01 0.00
-0.4: 0.07 0.01 0.05 0.00 0.07 0.00
-0.2: 0.13 0.02 0.09 0.00 0.13 0.00
0.0: 0.13 0.02 0.09 0.00 0.13 0.00
0.2: 0.01 0.00 0.01 0.00 0.01 0.00
0.4: 0.01 0.00 0.01 0.00 0.01 0.00
0.6: 0.15 0.02 0.11 0.01 0.14 0.02
0.8: 0.46 0.06 0.31 0.02 0.26 0.20
1.0: 0.56 0.08 0.37 0.02 0.29 0.27
1.2: 0.60 0.09 0.39 0.02 0.34 0.26
1.4: 0.63 0.10 0.41 0.03 0.34 0.29
1.6: 0.62 0.10 0.39 0.03 0.30 0.32
1.8: 0.67 0.12 0.42 0.04 0.31 0.36
2.0: 0.82 0.16 0.52 0.04 0.41 0.41
2.2: 0.65 0.12 0.41 0.03 0.27 0.38
2.4: 0.39 0.06 0.21 0.06 0.14 0.25
2.6: 0.42 0.06 0.21 0.08 0.14 0.28
2.8: 0.46 0.07 0.22 0.09 0.22 0.24
3.0: 0.48 0.08 0.20 0.11 0.24 0.24
3.2: 0.55 0.09 0.22 0.13 0.26 0.29
3.4: 0.57 0.10 0.21 0.15 0.27 0.30
3.6: 0.51 0.10 0.18 0.14 0.25 0.26
3.8: 0.43 0.08 0.19 0.09 0.23 0.21
4.0: 0.41 0.08 0.20 0.06 0.20 0.21
4.2: 0.38 0.08 0.19 0.05 0.19 0.19
4.4: 0.36 0.08 0.19 0.03 0.18 0.18
4.6: 0.36 0.08 0.20 0.02 0.18 0.18
4.8: 0.35 0.08 0.19 0.02 0.16 0.19
5.0: 0.32 0.08 0.18 0.01 0.16 0.16
5.2: 0.33 0.09 0.18 0.01 0.16 0.17
5.4: 0.23 0.07 0.12 0.01 0.09 0.15

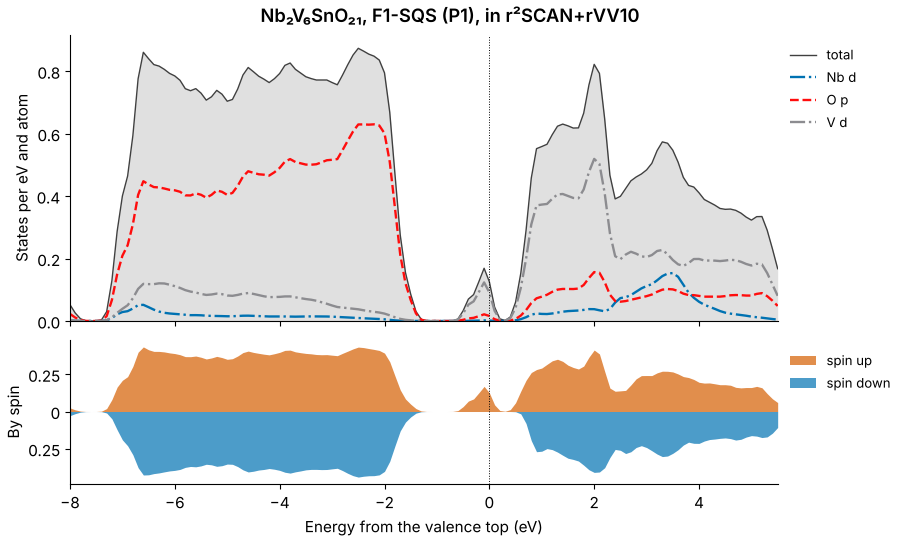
Density of states of F1-SQS, smeared by 0.1 eV. The gap on the k-mesh is 0.54 eV. The valence top has most weight on V d, and the conduction bottom on V d. No bands along a path were calculated for this cell of 60 atoms.

F2-1, one ordering of polymorph F2, has 60 atoms in the cell that was calculated.
Its relaxation, from the learned potential's structure, with the volume in Å³/atom, the pressure in GPa, the largest force in eV/Å and the energy in meV/atom above the last step's:
14.298 -0.33 0.606 +2.47
14.014 +0.63 0.626 +3.63
14.150 +0.35 0.273 +0.87
14.191 +0.21 0.216 +1.06
14.218 -0.04 0.114 +0.29
14.217 -0.08 0.090 +0.22
14.189 +0.10 0.066 +0.09
14.189 +0.14 0.067 +0.08
14.474 -1.24 0.177 +1.52
14.219 -0.23 0.141 +0.35
14.220 -0.06 0.037 0.00
Relaxed:
P-1; a 9.388, b 9.785, c 10.434, α 72.0, β 86.0, γ 69.5
Nb 2i 0.055 0.947 0.163
Nb 2i 0.604 0.717 0.150
V 2i 0.654 0.255 0.558
V 2i 0.490 0.613 0.771
V 2i 0.004 0.574 0.249
V 2i 0.688 0.064 0.119
V 2i 0.819 0.933 0.445
V 2i 0.848 0.732 0.866
Sn 2i 0.705 0.619 0.478
O 2i 0.975 0.834 0.530
O 2i 0.519 0.646 0.594
O 2i 0.382 0.489 0.818
O 2i 0.887 0.520 0.609
O 2i 0.521 0.709 0.338
O 2i 0.277 0.901 0.511
O 2i 0.282 0.599 0.501
O 2i 0.281 0.178 0.249
O 2i 0.349 0.470 0.150
O 2i 0.862 0.975 0.265
O 2i 0.764 0.714 0.023
O 2i 0.703 0.827 0.463
O 2i 0.960 0.845 0.855
O 2i 0.213 0.853 0.285
O 2i 0.438 0.813 0.041
O 2i 0.859 0.045 0.013
O 2i 0.815 0.619 0.298
O 2i 0.609 0.216 0.198
O 2i 0.039 0.453 0.149
O 2i 0.621 0.921 0.162
O 2i 0.036 0.737 0.171
Nb has 5 or 6 O at 1.78–2.24 Å (uncounted ones from 2.32); V has 4 or 5 O at 1.58–2.10 Å, not counting any longer bonds; Sn has 6 O at 1.98–2.09 Å.
By those neighbours, the Nb polyhedra share edges with one another and form isolated groups; the V polyhedra share corners with one another and form isolated groups; no two Sn share an anion. All the bonds between cations and anions together form a three-dimensional network.

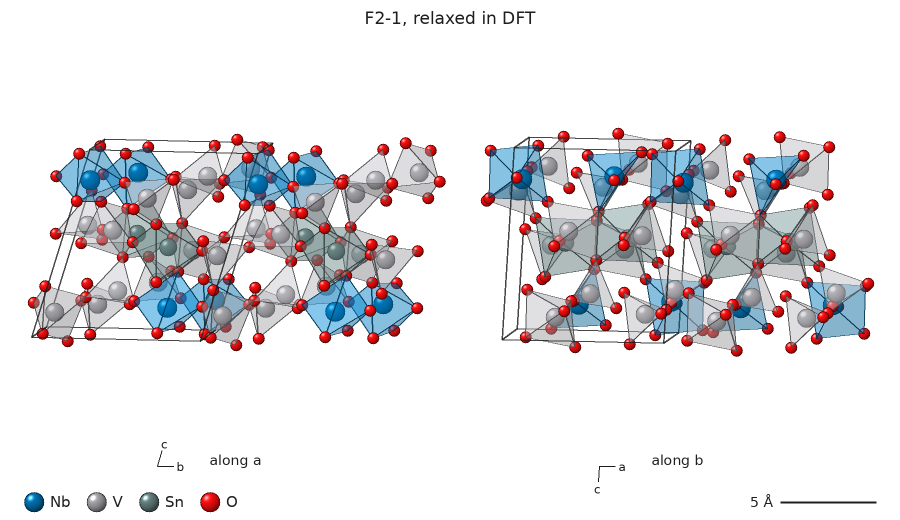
F2-1, relaxed in DFT, seen along a (left) and along b (right), with its conventional cell outlined. Polyhedra are drawn round Nb, V and Sn.

Volume 14.22 Å³/atom. Energy +21.5 meV/atom above DFT's lowest, where the learned potential had +16.6 above its own lowest of these.
On the final k-mesh, 3×3×3, the largest force is 0.038 eV/Å.
The gap is 0.90 eV, and the smallest direct one 0.91 eV.
The valence top lies at k = (0.000, 0.000, 0.000) in the calculated cell's axes in the up spin, and is 77% V d and 18% O p. Its inverse masses along x, y and z are 0.12, 0.04 and 0.19 per electron mass.
The conduction bottom lies at k = (0.000, 0.000, 0.333) in the calculated cell's axes in the up spin, and is 69% V d, 15% Nb d and 12% O p. Its inverse masses along x, y and z are 0.09, -0.03 and 0.04 per electron mass.
The net moment's size is 4.00 μB for the 60 atoms, with O -0.07 to 0.01 and V 0.00 to 0.87 in the atoms' spheres.
The relaxation and the bands in r²SCAN+rVV10 took 28881 s on 16 CPU cores (AMD EPYC), not counting earlier runs of it.
The density of states per eV and atom, smeared by 0.1 eV, against the energy in eV from the valence top. An orbital's share counts only what lies in the atoms' spheres. Energies with no states are left out. Columns: total, O p, V d, Nb d, up, down.
-7.2: 0.08 0.04 0.01 0.01 0.05 0.03
-7.0: 0.53 0.29 0.05 0.05 0.29 0.23
-6.8: 0.65 0.36 0.07 0.06 0.30 0.35
-6.6: 0.58 0.32 0.08 0.04 0.30 0.28
-6.4: 0.68 0.38 0.11 0.03 0.34 0.34
-6.2: 0.78 0.44 0.11 0.03 0.40 0.38
-6.0: 0.79 0.44 0.12 0.03 0.40 0.39
-5.8: 0.71 0.39 0.11 0.02 0.35 0.36
-5.6: 0.70 0.37 0.10 0.03 0.35 0.35
-5.4: 0.81 0.44 0.11 0.03 0.41 0.40
-5.2: 0.89 0.50 0.13 0.02 0.45 0.44
-5.0: 0.92 0.52 0.13 0.02 0.46 0.46
-4.8: 0.91 0.52 0.12 0.01 0.45 0.46
-4.6: 0.85 0.49 0.11 0.01 0.42 0.43
-4.4: 0.85 0.50 0.11 0.01 0.43 0.42
-4.2: 0.87 0.52 0.10 0.01 0.43 0.44
-4.0: 0.92 0.56 0.10 0.01 0.45 0.46
-3.8: 0.94 0.59 0.09 0.01 0.46 0.48
-3.6: 0.94 0.60 0.07 0.01 0.46 0.47
-3.4: 0.99 0.66 0.06 0.01 0.49 0.50
-3.2: 0.99 0.68 0.05 0.01 0.49 0.50
-3.0: 0.94 0.66 0.04 0.01 0.47 0.48
-2.8: 0.93 0.67 0.03 0.01 0.46 0.47
-2.6: 0.92 0.67 0.03 0.01 0.46 0.46
-2.4: 0.87 0.65 0.02 0.00 0.44 0.43
-2.2: 0.54 0.41 0.01 0.00 0.27 0.27
-2.0: 0.07 0.05 0.00 0.00 0.03 0.04
-0.4: 0.01 0.00 0.00 0.00 0.01 0.00
-0.2: 0.16 0.02 0.11 0.01 0.16 0.00
0.0: 0.16 0.02 0.11 0.00 0.16 0.00
0.2: 0.01 0.00 0.00 0.00 0.01 0.00
0.8: 0.07 0.01 0.04 0.01 0.05 0.02
1.0: 0.41 0.05 0.23 0.05 0.24 0.16
1.2: 0.38 0.05 0.22 0.04 0.21 0.17
1.4: 0.38 0.05 0.21 0.04 0.19 0.18
1.6: 0.51 0.07 0.29 0.05 0.26 0.25
1.8: 0.61 0.09 0.35 0.06 0.30 0.31
2.0: 0.71 0.11 0.41 0.06 0.36 0.35
2.2: 0.80 0.13 0.47 0.06 0.37 0.43
2.4: 0.70 0.11 0.40 0.07 0.31 0.39
2.6: 0.66 0.11 0.34 0.09 0.32 0.33
2.8: 0.62 0.10 0.32 0.09 0.30 0.33
3.0: 0.63 0.11 0.32 0.09 0.28 0.35
3.2: 0.64 0.11 0.31 0.10 0.31 0.33
3.4: 0.65 0.12 0.31 0.10 0.34 0.31
3.6: 0.60 0.12 0.30 0.08 0.28 0.32
3.8: 0.51 0.11 0.25 0.06 0.25 0.25
4.0: 0.52 0.11 0.25 0.05 0.24 0.28
4.2: 0.46 0.10 0.22 0.05 0.21 0.25
4.4: 0.50 0.11 0.23 0.05 0.27 0.23
4.6: 0.61 0.14 0.28 0.05 0.32 0.30
4.8: 0.47 0.11 0.21 0.04 0.20 0.27
5.0: 0.21 0.05 0.08 0.02 0.07 0.14

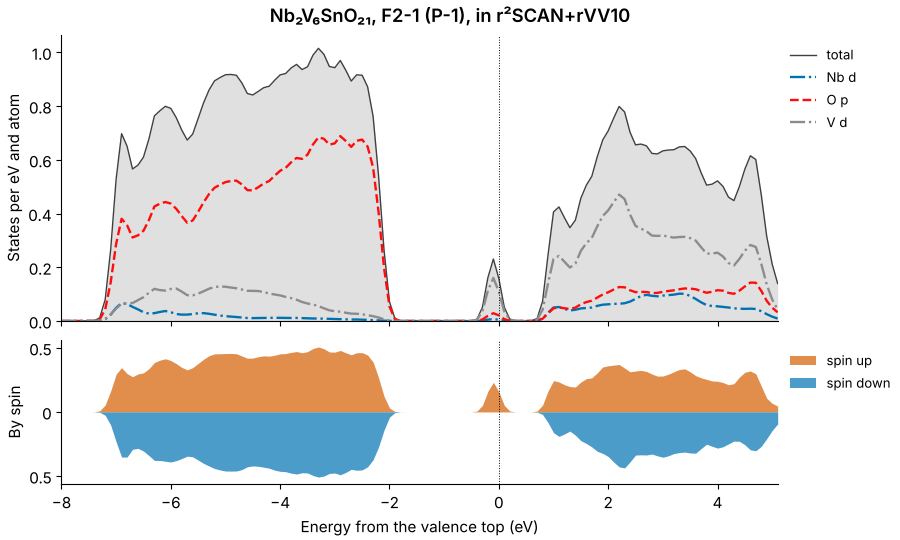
Density of states of F2-1, smeared by 0.1 eV. The gap on the k-mesh is 0.90 eV. The valence top has most weight on V d, and the conduction bottom on V d. No bands along a path were calculated for this cell of 60 atoms.
